# Bound pairs of defects: Na3LiGa2Cu3Ag3I12, polymorph S123

The nominal charges in Na3LiGa2Cu3Ag3I12 are Na +1, Li +1, Ga +1, Cu +1, Ag +1 and I -1.

Defects of opposite charge attract, and two antisites that undo each other can sit side by side. So the cheapest neutral exchanges or pairs of vacancies were put in one cell and relaxed, the first on its chosen site and the second on the nearest site of its kind. A vacancy near its own interstitial wasn't tried. Such a pair may heal, but where it doesn't it can be much cheaper than the two apart. Such a cell is neutral, but its dipole still meets its images. That is taken away as for two point charges, of the size that the two have when apart, in the static permittivity, and half of it joins the error bar, taken at their nominal charges if those are larger.

The supercell of 96 atoms, the settings of VASP's r²SCAN+rVV10, the formation energy and the crystal's chemical potentials are those of the native point defects. There the perfect cell's energy was −1744.3069 eV, and HSE06's band edges gave E_v = 3.044 eV and a gap of 2.43 eV.

## The Li-on-Na antisite with the Na-on-Li antisite

The two sites are 4.39 Å apart in the perfect crystal. VASP printed this energy after each step of the relaxation, in eV, and then these last iterations.

```
   1 F= -.17440788E+04 E0= -.17440788E+04  d E =-.128779E-24
   1 F= -.17442152E+04 E0= -.17442152E+04  d E =-.174422E+04
   2 F= -.17442499E+04 E0= -.17442499E+04  d E =-.174425E+04
   3 F= -.17442550E+04 E0= -.17442550E+04  d E =-.174426E+04
   4 F= -.17442576E+04 E0= -.17442576E+04  d E =-.174426E+04
   5 F= -.17442541E+04 E0= -.17442541E+04  d E =-.174425E+04
   6 F= -.17442610E+04 E0= -.17442610E+04  d E =-.174426E+04
   7 F= -.17442630E+04 E0= -.17442630E+04  d E =-.174426E+04
   8 F= -.17442629E+04 E0= -.17442629E+04  d E =-.174426E+04
   9 F= -.17442648E+04 E0= -.17442648E+04  d E =-.174426E+04
   1 F= -.17442643E+04 E0= -.17442643E+04  d E =-.535716E-18

       N       E                     dE             d eps       ncg     rms          rms(c)
...
DAV:   2    -0.174428877575E+04    0.63784E-01   -0.66116E-01  1192   0.334E+00    0.146E+00
DAV:   3    -0.174426353041E+04    0.25245E-01   -0.11617E-01  1136   0.115E+00    0.100E+00
DAV:   4    -0.174426217763E+04    0.13528E-02   -0.92462E-02  1128   0.834E-01    0.284E-01
DAV:   5    -0.174426451296E+04   -0.23353E-02   -0.30344E-02  1232   0.700E-01    0.582E-01
DAV:   6    -0.174426448032E+04    0.32632E-04   -0.38071E-03  1024   0.330E-01    0.410E-01
DAV:   7    -0.174426432606E+04    0.15426E-03   -0.39587E-04   504   0.165E-01
   1 F= -.17442643E+04 E0= -.17442643E+04  d E =-.535716E-18

  free  energy   TOTEN  =     -1744.26432606 eV
  energy  without entropy=    -1744.26432606  energy(sigma->0) =    -1744.26432606
```

With the other k-point the same atoms gave this.

```
   1 F= -.17442686E+04 E0= -.17442686E+04  d E =-.670021E-15
```

Among the native defects, the two relaxed states gave these values.

| State | E_defect − E_perfect (eV) | Far atoms' constant (V) | E_corr (eV) | E_f against the pure elements, at E_F = 0 (eV) |
|---|---|---|---|---|
| Li-on-Na antisite at 0 | 1.204 | 0.000 | 0.000 | 0.25 |
| Na-on-Li antisite at 0 | −1.166 | 0.000 | 0.000 | −0.21 |

The pair's cell lies −1744.2643 − (−1744.3069) = 0.043 eV from the perfect one, and its largest force ended at 0.034 eV/Å. The relaxation and the second sampling of k took 32 min of wall time on 16 CPU cores. Far apart the two are cheapest at charges 0 and 0, where they cost (1.204) + (0.000) + (−1.166) + (0.000) = 0.039 eV, counting each one's difference and its correction. Their binding energy is 0.039 − (0.043) = 0.00 ± 0.01 eV, where a positive value means that they attract. The error bar covers the k-points, the corrections and the three relaxations, and leaves out strain between images and the functional. An exchange adds and removes nothing, so the pair costs 0.04 eV under any conditions.

## The Ag-on-Li antisite with the Li-on-Ag antisite

The two sites are 4.26 Å apart in the perfect crystal. VASP printed this energy after each step of the relaxation, in eV, and then these last iterations.

```
   1 F= -.17441008E+04 E0= -.17441008E+04  d E =-.173609E-14
   1 F= -.17441419E+04 E0= -.17441419E+04  d E =-.174414E+04
   2 F= -.17441489E+04 E0= -.17441489E+04  d E =-.174415E+04
   3 F= -.17441597E+04 E0= -.17441597E+04  d E =-.174416E+04
   4 F= -.17441648E+04 E0= -.17441648E+04  d E =-.174416E+04
   5 F= -.17441678E+04 E0= -.17441678E+04  d E =-.174417E+04
   6 F= -.17441676E+04 E0= -.17441676E+04  d E =-.174417E+04
   7 F= -.17441708E+04 E0= -.17441708E+04  d E =-.174417E+04
   8 F= -.17441708E+04 E0= -.17441708E+04  d E =-.174417E+04
   9 F= -.17441726E+04 E0= -.17441726E+04  d E =-.174417E+04
  10 F= -.17441702E+04 E0= -.17441702E+04  d E =-.174417E+04
  11 F= -.17441736E+04 E0= -.17441736E+04  d E =-.174417E+04
   1 F= -.17441740E+04 E0= -.17441740E+04  d E =-.187479E-22

       N       E                     dE             d eps       ncg     rms          rms(c)
...
DAV:   5    -0.174417475058E+04   -0.70108E-02   -0.76950E-02  1080   0.646E-01    0.789E-01
DAV:   6    -0.174417441242E+04    0.33816E-03   -0.68188E-03   944   0.313E-01    0.589E-01
DAV:   7    -0.174417420940E+04    0.20302E-03   -0.72059E-04   584   0.179E-01    0.496E-01
DAV:   8    -0.174417383860E+04    0.37080E-03   -0.42025E-03  1072   0.188E-01    0.113E-01
DAV:   9    -0.174417414313E+04   -0.30453E-03   -0.25050E-03   904   0.137E-01    0.378E-01
DAV:  10    -0.174417399239E+04    0.15074E-03   -0.25025E-04   456   0.628E-02
   1 F= -.17441740E+04 E0= -.17441740E+04  d E =-.187479E-22

  free  energy   TOTEN  =     -1744.17399239 eV
  energy  without entropy=    -1744.17399239  energy(sigma->0) =    -1744.17399239
```

With the other k-point the same atoms gave this.

```
   1 F= -.17441854E+04 E0= -.17441854E+04  d E =-.747665E-23
```

Among the native defects, the two relaxed states gave these values.

| State | E_defect − E_perfect (eV) | Far atoms' constant (V) | E_corr (eV) | E_f against the pure elements, at E_F = 0 (eV) |
|---|---|---|---|---|
| Ag-on-Li antisite at 0 | −16.460 | 0.000 | 0.000 | 2.26 |
| Li-on-Ag antisite at 0 | 16.514 | 0.000 | 0.000 | −2.21 |

The pair's cell lies −1744.1740 − (−1744.3069) = 0.133 eV from the perfect one, and its largest force ended at 0.018 eV/Å. The relaxation and the second sampling of k took 36 min of wall time on 16 CPU cores. Far apart the two are cheapest at charges 0 and 0, where they cost (−16.460) + (0.000) + (16.514) + (0.000) = 0.054 eV, counting each one's difference and its correction. Their binding energy is 0.054 − (0.133) = −0.08 ± 0.01 eV, where a positive value means that they attract. The error bar covers the k-points, the corrections and the three relaxations, and leaves out strain between images and the functional. An exchange adds and removes nothing, so the pair costs 0.13 eV under any conditions.

## The Ag-on-Cu antisite with the Cu-on-Ag antisite

The two sites are 4.39 Å apart in the perfect crystal. VASP printed this energy after each step of the relaxation, in eV, and then these last iterations.

```
   1 F= -.17433374E+04 E0= -.17433374E+04  d E =-.343624E-21
   1 F= -.17440840E+04 E0= -.17440840E+04  d E =-.174408E+04
   2 F= -.17442223E+04 E0= -.17442223E+04  d E =-.174422E+04
   3 F= -.17441901E+04 E0= -.17441901E+04  d E =-.174419E+04
   4 F= -.17442018E+04 E0= -.17442018E+04  d E =-.174420E+04
   5 F= -.17442040E+04 E0= -.17442040E+04  d E =-.174420E+04
   6 F= -.17442085E+04 E0= -.17442085E+04  d E =-.174421E+04
   7 F= -.17442007E+04 E0= -.17442007E+04  d E =-.174420E+04
   8 F= -.17442086E+04 E0= -.17442086E+04  d E =-.174421E+04
   9 F= -.17442049E+04 E0= -.17442049E+04  d E =-.174420E+04
  10 F= -.17442106E+04 E0= -.17442106E+04  d E =-.174421E+04
   1 F= -.17442113E+04 E0= -.17442113E+04  d E =-.262699E-30

       N       E                     dE             d eps       ncg     rms          rms(c)
DAV:   1    -0.174421119950E+04   -0.17442E+04   -0.65905E-04   456   0.139E-01    0.296E-02
DAV:   2    -0.174421124902E+04   -0.49521E-04   -0.43779E-04   456   0.655E-02    0.394E-02
DAV:   3    -0.174421126638E+04   -0.17359E-04   -0.19204E-04   432   0.428E-02
   1 F= -.17442113E+04 E0= -.17442113E+04  d E =-.262699E-30

  free  energy   TOTEN  =     -1744.21126638 eV
  energy  without entropy=    -1744.21126638  energy(sigma->0) =    -1744.21126638
```

With the other k-point the same atoms gave this.

```
   1 F= -.17442202E+04 E0= -.17442202E+04  d E =-.253844E-24
```

Among the native defects, the two relaxed states gave these values.

| State | E_defect − E_perfect (eV) | Far atoms' constant (V) | E_corr (eV) | E_f against the pure elements, at E_F = 0 (eV) |
|---|---|---|---|---|
| Ag-on-Cu antisite at 0 | −10.649 | 0.000 | 0.000 | −0.14 |
| Cu-on-Ag antisite at 0 | 10.744 | 0.000 | 0.000 | 0.24 |

The pair's cell lies −1744.2113 − (−1744.3069) = 0.096 eV from the perfect one, and its largest force ended at 0.025 eV/Å. The relaxation and the second sampling of k took 28 min of wall time on 16 CPU cores. Far apart the two are cheapest at charges 0 and 0, where they cost (−10.649) + (0.000) + (10.744) + (0.000) = 0.095 eV, counting each one's difference and its correction. Their binding energy is 0.095 − (0.096) = 0.00 ± 0.02 eV, where a positive value means that they attract. The error bar covers the k-points, the corrections and the three relaxations, and leaves out strain between images and the functional. An exchange adds and removes nothing, so the pair costs 0.10 eV under any conditions.

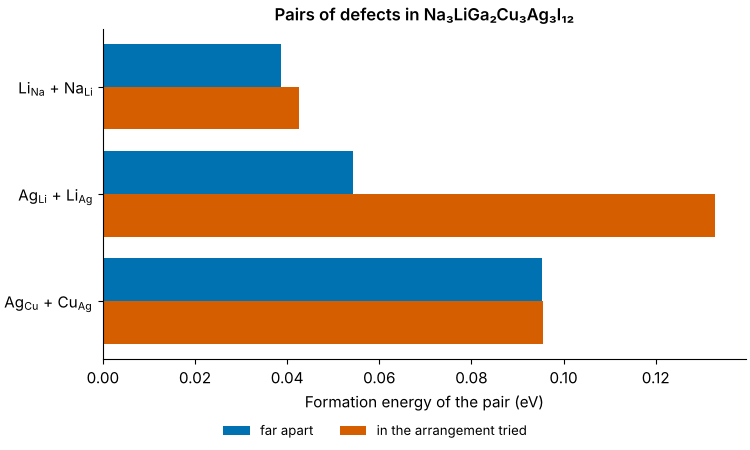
Each neutral pair's formation energy with its two defects far apart, and with the second on the nearest site of its kind to the first one's chosen site, which needn't be the closest pair in the crystal. The difference is their binding energy. A subscript is the site.

One arrangement of each pair was tried: the first defect on its chosen site, and the second on the nearest to that, which needn't be its own best. Another may bind more strongly.
